# The vibrations of Fe5Pd4O2F14

The nominal charges in Fe5Pd4O2F14 are Fe +2, Pd +2, O -2 and F -1. These are the harmonic vibrations of its low states, in a learned interatomic potential.

## S1, at 0.0 meV/atom

Harmonic phonons, in a supercell of 150 atoms: the mean frequency is 8.49 THz and the highest 19.94 THz.
This small supercell only interpolates most wave vectors, so imaginary modes in it are weak evidence of instability. They came out at q = (0.5, 0, 0.5), 0.60i THz (its cell is too large to follow); q = (0, 0.5, 0), 0.57i THz (its cell is too large to follow); q = (0.5, 0, 0), 0.42i THz (its cell is too large to follow); q = (0, 0.5, 0.5), 0.42i THz (its cell is too large to follow).
On the mesh, under 0.05% of the modes came out below 0.3i THz. Imaginary modes count as real in what follows.
The zero-point energy is 52.6 meV/atom. The vibrational free energy is 14.8 meV/atom at 300 K and -231.7 at 900 K, with entropies of 3.00 and 6.06 k per atom.

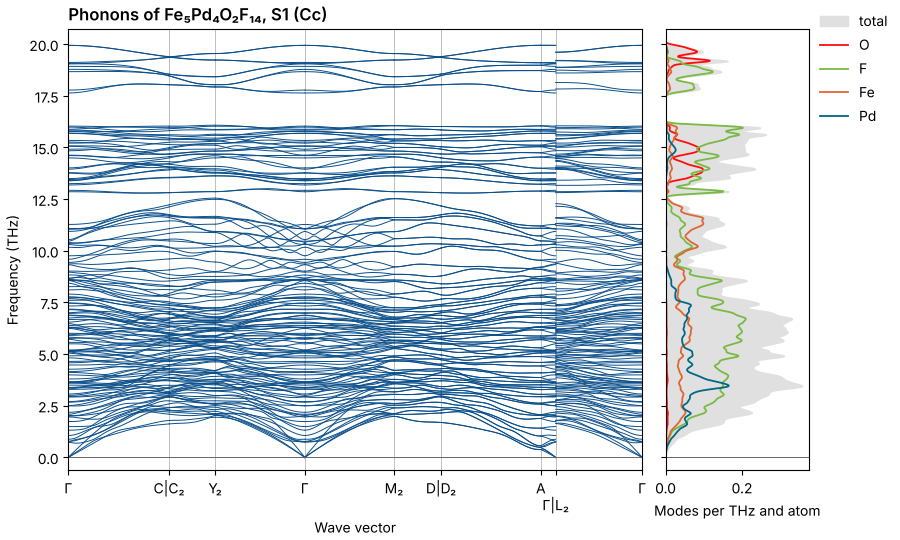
The phonon dispersion of S1, the lowest state, and its density of states by element, from finite displacements in a supercell of 1600 atoms in the learned potential, with no splitting of longitudinal and transverse optical modes at Γ. No branch is imaginary by more than 0.1i THz. The search's smaller supercell had given 0.60i THz at q = (0.5, 0, 0.5), which this one doesn't bear out. The top tenth of the frequency range, which ends near 20.0 THz, is 52% F and 39% O by kinetic energy, and the lowest 15% of the modes are 47% F, 31% Pd and 20% Fe.

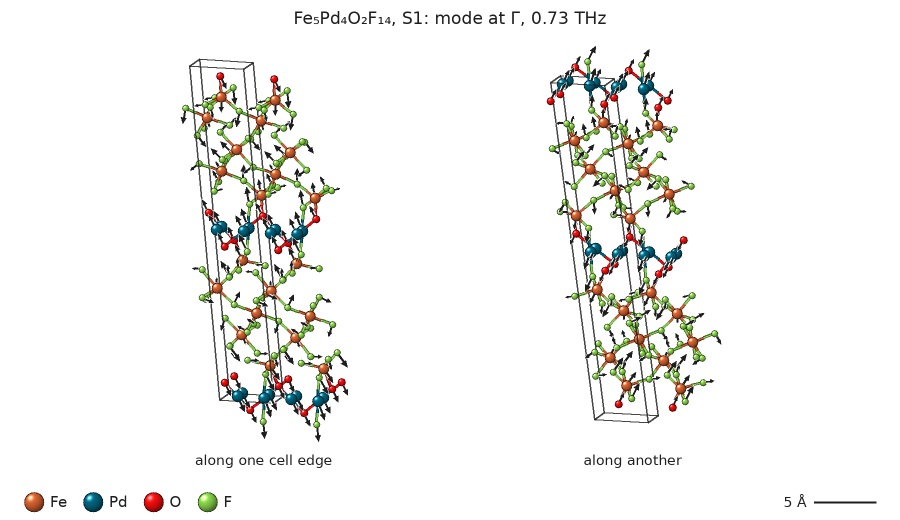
The lowest optical mode at Γ, in S1: 0.73 THz (24 cm⁻¹). By kinetic energy it is 62% Pd, 20% F and 14% Fe. The arrows give the atoms' displacements, much enlarged and seen along two edges of the cell. Those under 15% of the largest are left out.

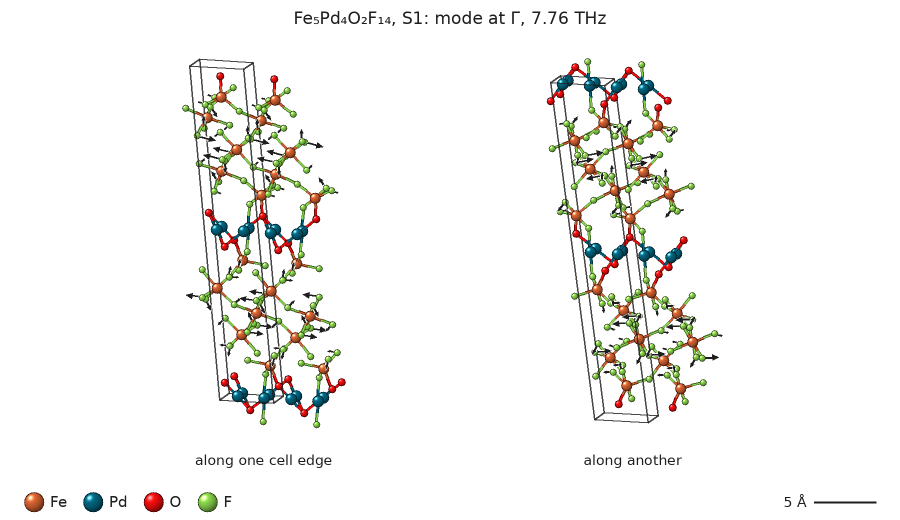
The mode at Γ in which F carries most of the motion, in S1: 7.76 THz (259 cm⁻¹). By kinetic energy it is 95% F. The arrows give the atoms' displacements, much enlarged and seen along two edges of the cell. Those under 15% of the largest are left out.

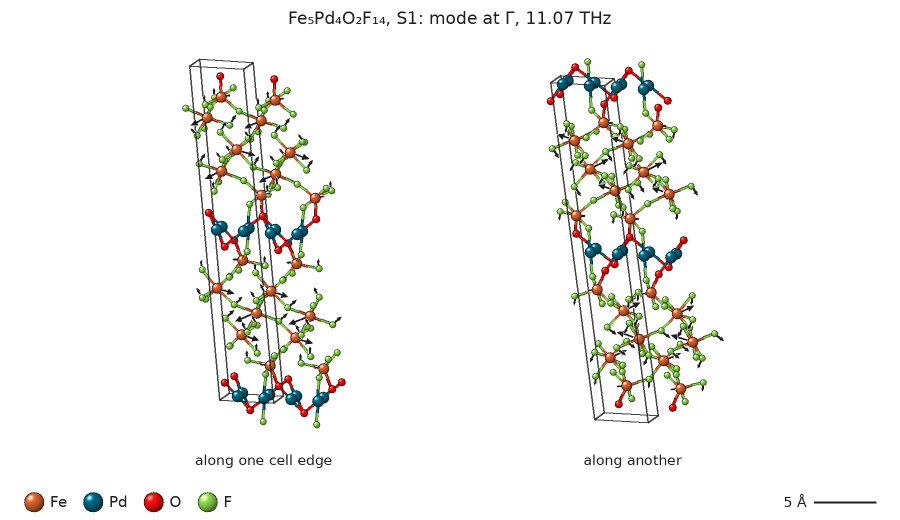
The mode at Γ in which Fe carries most of the motion, in S1: 11.07 THz (369 cm⁻¹). By kinetic energy it is 84% Fe and 16% F. The arrows give the atoms' displacements, much enlarged and seen along two edges of the cell. Those under 15% of the largest are left out.

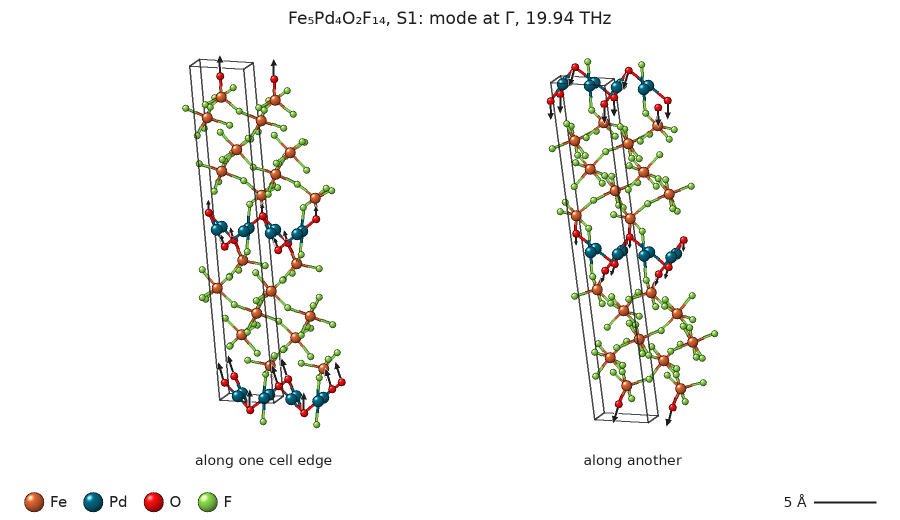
The highest mode at Γ, in S1: 19.94 THz (665 cm⁻¹). By kinetic energy it is 88% O. The arrows give the atoms' displacements, much enlarged and seen along two edges of the cell. Those under 15% of the largest are left out.

## S2, at +0.2 meV/atom

Harmonic phonons, in a supercell of 150 atoms: the mean frequency is 8.47 THz and the highest 19.96 THz.
This small supercell only interpolates most wave vectors, so imaginary modes in it are weak evidence of instability. They came out at q = (0, 0.5, 0), 1.33i THz (its cell is too large to follow); q = (0, 0.5, 0.5), 1.23i THz (its cell is too large to follow); q = (0.5, 0, 0.5), 1.20i THz (its cell is too large to follow); q = (0.5, 0, 0), 1.07i THz (its cell is too large to follow).
On the mesh, 0.3% of the modes came out below 0.3i THz. Imaginary modes count as real in what follows.
The zero-point energy is 52.6 meV/atom. The vibrational free energy is 14.5 meV/atom at 300 K and -232.7 at 900 K, with entropies of 3.02 and 6.07 k per atom.

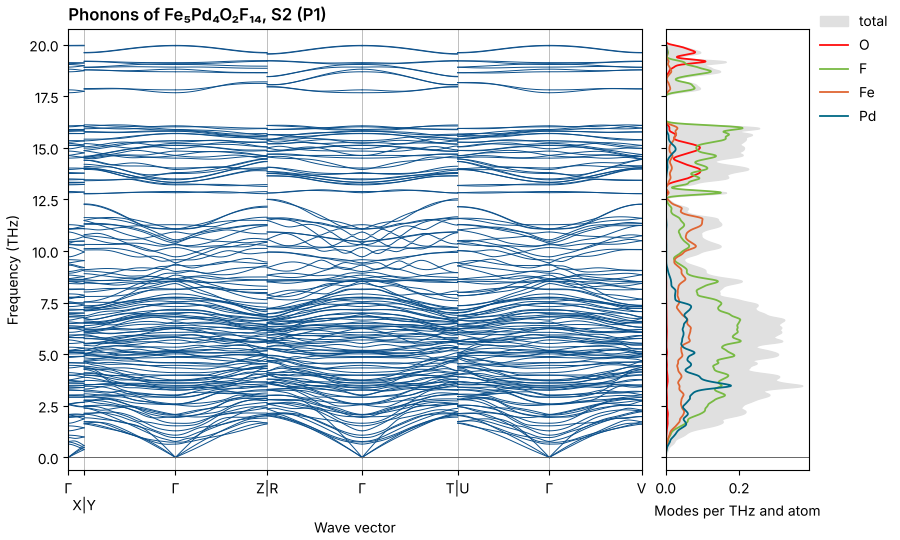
The phonon dispersion of S2, at +0.2 meV/atom, and its density of states by element, from finite displacements in a supercell of 1600 atoms in the learned potential, with no splitting of longitudinal and transverse optical modes at Γ. No branch is imaginary by more than 0.1i THz. The search's smaller supercell had given 1.33i THz at q = (0, 0.5, 0), which this one doesn't bear out. The top tenth of the frequency range, which ends near 20.0 THz, is 52% F and 39% O by kinetic energy, and the lowest 15% of the modes are 47% F, 31% Pd and 20% Fe.

## S3, at +1.1 meV/atom

Harmonic phonons, in a supercell of 150 atoms: the mean frequency is 8.45 THz and the highest 20.11 THz.
This small supercell only interpolates most wave vectors, so imaginary modes in it are weak evidence of instability. They came out at q = (0, 0.5, 0), 1.40i THz (its cell is too large to follow); q = (0, 0.5, 0.5), 1.36i THz (its cell is too large to follow); q = (0.5, 0, 0), 1.24i THz (its cell is too large to follow); q = (0.5, 0, 0.5), 1.11i THz (its cell is too large to follow).
On the mesh, 0.4% of the modes came out below 0.3i THz. Imaginary modes count as real in what follows.
The zero-point energy is 52.5 meV/atom. The vibrational free energy is 14.2 meV/atom at 300 K and -233.7 at 900 K, with entropies of 3.03 and 6.08 k per atom.

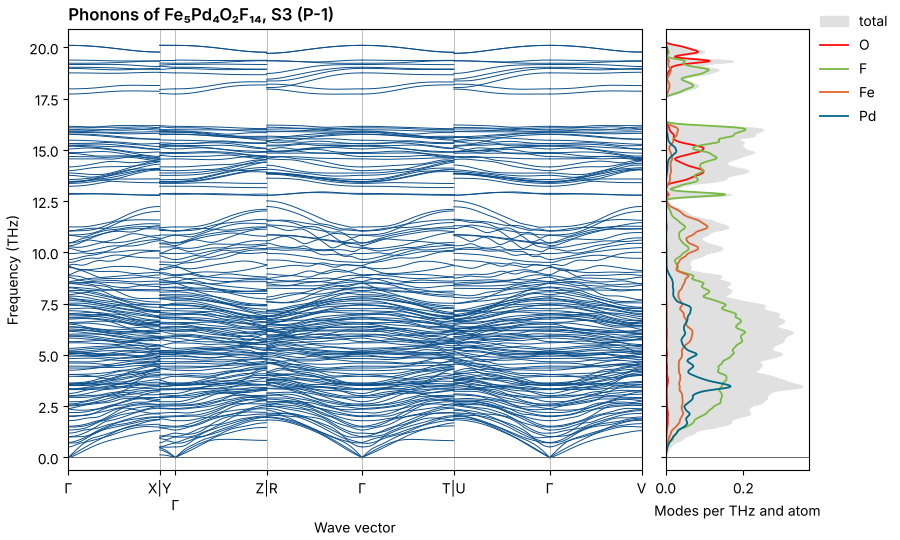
The phonon dispersion of S3, at +1.1 meV/atom, and its density of states by element, from finite displacements in a supercell of 1600 atoms in the learned potential, with no splitting of longitudinal and transverse optical modes at Γ. No branch is imaginary. The search's smaller supercell had given 1.40i THz at q = (0, 0.5, 0), which this one doesn't bear out. The top tenth of the frequency range, which ends near 20.1 THz, is 53% F and 39% O by kinetic energy, and the lowest 15% of the modes are 50% F, 29% Pd and 19% Fe.
